# The orderings of Zn3Ga8Co on framework F3

Zn3Ga8Co is treated as an alloy, with no charges. This lists ways in which its elements can be arranged on one framework, each relaxed, atoms and cell together. These energies come from a learned interatomic potential, not from DFT, and are for static structures at zero pressure.

Framework F3 was taken from state S119. In its cell of 48 atoms, Zn and Ga share sites, which gives 21090682613 arrangements. With the shared sites taken as alike it has space group P422, and 8 symmetry operations map the cell on itself. 1473 distinct ones were relaxed. A lattice cluster expansion proposed most of them, by importance sampling, but every energy is the potential's own. In 280 the atoms left the framework as they relaxed.

The mean cell, in Å and degrees: a 6.380, b 6.380, c 19.601, α 90.0, β 90.0, γ 89.9
Its other atoms, in fractional coordinates:
Co 0.000 0.000 0.376
Co 0.001 0.997 0.125
Co 0.004 0.998 0.626
Co 0.502 0.501 0.876
The shared sites:
1 0.005 0.997 0.000
2 0.000 0.002 0.250
3 0.511 0.497 0.251
4 0.501 0.498 0.001
5 0.499 0.501 0.375
6 0.499 0.499 0.127
7 0.867 0.661 0.429
8 0.338 0.129 0.180
9 0.664 0.868 0.179
10 0.134 0.336 0.430
11 0.867 0.335 0.179
12 0.663 0.133 0.430
13 0.339 0.866 0.430
14 0.134 0.661 0.181
15 0.132 0.333 0.070
16 0.663 0.868 0.320
17 0.337 0.132 0.320
18 0.872 0.661 0.070
19 0.665 0.130 0.069
20 0.869 0.339 0.320
21 0.135 0.664 0.320
22 0.340 0.866 0.070
23 0.001 0.000 0.875
24 0.001 0.997 0.500
25 0.003 0.001 0.750
26 0.498 0.501 0.750
27 0.507 0.494 0.499
28 0.502 0.500 0.624
29 0.838 0.630 0.931
30 0.341 0.131 0.681
31 0.666 0.868 0.681
32 0.165 0.368 0.931
33 0.870 0.337 0.681
34 0.633 0.162 0.931
35 0.372 0.837 0.932
36 0.131 0.661 0.681
37 0.135 0.336 0.570
38 0.632 0.837 0.820
39 0.370 0.165 0.820
40 0.869 0.660 0.570
41 0.664 0.132 0.571
42 0.837 0.371 0.820
43 0.164 0.632 0.821
44 0.342 0.866 0.571

Each line gives the elements on the shared sites in that order, the space group before relaxing if it isn't P1, the number of arrangements that symmetry makes the same as this one, the relaxed volume in Å³/atom, and the energy in meV per atom above the lowest state of Zn3Ga8Co that the search found. These are the 100 lowest of the 1473, in no order.

Zn Zn Zn Zn Zn Zn Ga Ga Ga Ga Ga Ga Ga Ga Ga Ga Ga Ga Ga Ga Ga Ga Zn Zn Ga Zn Ga Zn Zn Ga Ga Ga Ga Zn Ga Ga Ga Ga Ga Ga Ga Ga Ga Ga, ×8, 16.34, +12.7
Ga Zn Ga Zn Zn Zn Ga Ga Ga Ga Ga Ga Ga Zn Ga Zn Ga Ga Ga Ga Ga Ga Zn Zn Zn Zn Zn Zn Ga Ga Ga Ga Ga Ga Ga Ga Ga Ga Ga Ga Ga Ga Ga Ga, ×8, 16.32, +12.0
Zn Zn Zn Zn Zn Ga Ga Ga Ga Ga Ga Ga Ga Ga Ga Ga Ga Ga Ga Ga Ga Ga Zn Zn Zn Zn Zn Zn Zn Ga Ga Ga Ga Ga Ga Ga Ga Ga Ga Ga Ga Ga Ga Ga, ×8, 16.30, +8.6
Ga Zn Zn Zn Zn Zn Ga Ga Ga Ga Ga Zn Ga Ga Ga Ga Ga Zn Ga Ga Ga Ga Zn Ga Zn Zn Zn Zn Ga Ga Ga Ga Ga Ga Ga Ga Ga Ga Ga Ga Ga Ga Ga Ga, ×8, 16.29, +10.5
Ga Zn Zn Zn Zn Zn Ga Ga Ga Ga Ga Ga Ga Ga Ga Ga Ga Ga Zn Ga Ga Ga Zn Zn Zn Zn Ga Zn Ga Ga Ga Ga Ga Ga Ga Ga Zn Ga Ga Ga Ga Ga Ga Ga, ×8, 16.32, +11.5
Ga Zn Ga Zn Zn Zn Ga Ga Ga Ga Ga Ga Ga Ga Ga Zn Ga Ga Ga Ga Ga Ga Zn Zn Zn Zn Zn Zn Ga Ga Ga Ga Ga Ga Ga Ga Ga Ga Ga Ga Ga Zn Ga Ga, ×8, 16.33, +12.6
Ga Zn Zn Zn Zn Zn Ga Ga Ga Ga Ga Ga Ga Ga Ga Ga Ga Ga Ga Ga Ga Zn Zn Zn Zn Zn Zn Ga Ga Ga Ga Zn Ga Ga Ga Ga Ga Ga Ga Ga Ga Ga Ga Ga, ×8, 16.33, +12.2
Zn Zn Zn Ga Zn Zn Ga Ga Ga Ga Ga Ga Ga Ga Ga Ga Ga Ga Ga Ga Ga Ga Zn Zn Ga Zn Zn Zn Ga Zn Ga Ga Ga Zn Ga Ga Ga Ga Ga Ga Ga Ga Ga Ga, ×8, 16.31, +11.2
Ga Zn Zn Zn Zn Zn Ga Ga Ga Ga Ga Ga Ga Ga Ga Ga Ga Ga Ga Ga Ga Ga Zn Ga Zn Zn Zn Zn Zn Ga Ga Ga Ga Ga Zn Ga Ga Ga Ga Ga Ga Ga Ga Ga, ×8, 16.31, +11.4
Ga Ga Zn Zn Zn Zn Ga Ga Ga Ga Ga Ga Ga Ga Ga Ga Zn Ga Ga Ga Ga Ga Zn Zn Zn Zn Zn Zn Ga Ga Ga Ga Zn Ga Ga Ga Ga Ga Ga Ga Ga Ga Ga Ga, ×8, 16.30, +12.3
Zn Zn Zn Zn Zn Zn Ga Ga Ga Ga Ga Ga Ga Ga Ga Ga Ga Ga Ga Ga Ga Ga Zn Ga Ga Zn Zn Zn Ga Ga Zn Ga Zn Ga Ga Ga Ga Ga Ga Ga Ga Ga Ga Ga, ×8, 16.30, +9.9
Zn Ga Zn Zn Zn Zn Ga Ga Ga Ga Ga Ga Ga Ga Ga Ga Ga Ga Ga Ga Zn Ga Zn Zn Zn Zn Zn Zn Ga Ga Ga Ga Ga Ga Ga Ga Ga Ga Ga Ga Ga Ga Ga Ga, ×8, 16.27, +6.5
Ga Zn Ga Zn Zn Zn Ga Ga Ga Ga Zn Ga Ga Ga Ga Ga Ga Zn Ga Ga Ga Ga Zn Zn Zn Zn Zn Zn Ga Ga Ga Ga Ga Ga Ga Ga Ga Ga Ga Ga Ga Ga Ga Ga, ×8, 16.33, +11.5
Ga Zn Ga Zn Zn Zn Ga Zn Ga Ga Ga Ga Ga Ga Ga Ga Ga Ga Ga Ga Ga Ga Zn Zn Zn Zn Zn Zn Ga Ga Ga Ga Ga Ga Ga Ga Ga Ga Zn Ga Ga Ga Ga Ga, ×8, 16.33, +12.0
Zn Zn Zn Zn Zn Zn Ga Ga Ga Ga Ga Ga Ga Ga Ga Ga Ga Ga Ga Ga Ga Ga Zn Zn Zn Ga Zn Zn Ga Ga Ga Ga Ga Ga Ga Zn Ga Ga Ga Ga Ga Ga Ga Ga, ×8, 16.28, +7.9
Ga Zn Zn Zn Zn Zn Ga Ga Ga Ga Ga Ga Ga Ga Ga Ga Ga Ga Zn Ga Ga Ga Zn Zn Zn Zn Zn Zn Ga Ga Ga Ga Ga Ga Ga Ga Ga Ga Ga Ga Ga Ga Ga Ga, ×8, 16.28, +6.8
Zn Zn Zn Zn Zn Zn Ga Ga Zn Ga Ga Ga Ga Ga Ga Ga Ga Ga Ga Ga Ga Ga Zn Ga Ga Zn Zn Zn Ga Ga Ga Ga Ga Ga Ga Ga Ga Zn Ga Ga Ga Ga Ga Ga, ×8, 16.31, +12.6
Ga Zn Zn Zn Zn Zn Ga Ga Ga Ga Ga Ga Ga Ga Ga Ga Ga Ga Zn Ga Ga Zn Zn Ga Zn Zn Zn Zn Ga Ga Ga Ga Ga Ga Ga Ga Ga Ga Ga Ga Ga Ga Ga Ga, P2, ×4, 16.30, +11.1
Zn Ga Zn Zn Zn Zn Ga Ga Ga Ga Ga Ga Ga Zn Ga Ga Zn Ga Ga Ga Ga Ga Zn Ga Zn Zn Zn Zn Ga Ga Ga Ga Ga Ga Ga Ga Ga Ga Ga Ga Ga Ga Ga Ga, ×8, 16.28, +10.1
Zn Ga Zn Zn Zn Zn Ga Ga Zn Ga Ga Ga Ga Ga Ga Ga Ga Ga Ga Ga Ga Zn Zn Ga Zn Zn Zn Zn Ga Ga Ga Ga Ga Ga Ga Ga Ga Ga Ga Ga Ga Ga Ga Ga, ×8, 16.29, +11.5
Zn Ga Zn Zn Zn Zn Ga Ga Ga Ga Ga Ga Ga Ga Ga Ga Ga Ga Ga Ga Ga Zn Zn Zn Zn Zn Zn Zn Ga Ga Ga Ga Ga Ga Ga Ga Ga Ga Ga Ga Ga Ga Ga Ga, ×8, 16.27, +6.9
Zn Zn Ga Zn Zn Zn Ga Ga Ga Ga Ga Ga Ga Ga Ga Ga Ga Ga Ga Ga Ga Ga Zn Zn Zn Ga Zn Zn Zn Ga Ga Ga Ga Ga Ga Ga Ga Ga Ga Ga Ga Zn Ga Ga, ×8, 16.33, +12.6
Zn Zn Zn Zn Zn Zn Ga Ga Ga Ga Ga Ga Ga Zn Ga Ga Ga Ga Ga Ga Ga Ga Zn Zn Zn Ga Zn Zn Ga Ga Ga Ga Ga Ga Ga Ga Ga Ga Ga Ga Ga Ga Ga Ga, ×8, 16.28, +8.6
Zn Ga Zn Ga Zn Zn Ga Ga Ga Ga Ga Ga Ga Ga Ga Ga Ga Ga Ga Ga Ga Ga Zn Zn Zn Zn Zn Zn Ga Ga Ga Ga Zn Ga Zn Ga Ga Ga Ga Ga Ga Ga Ga Ga, ×8, 16.30, +11.5
Zn Ga Zn Zn Zn Zn Ga Ga Ga Ga Ga Ga Ga Ga Ga Ga Ga Ga Zn Ga Zn Ga Zn Zn Zn Zn Zn Ga Ga Ga Ga Ga Ga Ga Ga Ga Ga Ga Ga Ga Ga Ga Ga Ga, ×8, 16.32, +11.9
Zn Zn Ga Zn Zn Zn Ga Ga Ga Ga Ga Ga Ga Ga Ga Ga Zn Ga Ga Ga Ga Ga Zn Zn Zn Zn Zn Zn Ga Ga Ga Ga Ga Ga Ga Ga Ga Ga Ga Ga Ga Ga Ga Ga, ×8, 16.29, +7.6
Zn Ga Zn Zn Zn Zn Ga Ga Ga Ga Ga Ga Ga Ga Ga Ga Zn Ga Ga Ga Ga Ga Zn Ga Zn Zn Zn Zn Ga Ga Ga Ga Ga Ga Ga Ga Ga Ga Ga Ga Ga Ga Ga Zn, ×8, 16.28, +10.2
Ga Zn Zn Zn Zn Zn Ga Ga Ga Ga Ga Ga Ga Ga Ga Ga Ga Ga Ga Zn Ga Ga Zn Ga Zn Zn Zn Zn Ga Zn Ga Ga Ga Ga Ga Ga Ga Ga Ga Ga Ga Ga Ga Ga, ×8, 16.30, +11.7
Zn Zn Ga Zn Zn Zn Ga Ga Ga Ga Ga Ga Ga Ga Ga Ga Ga Ga Ga Ga Ga Ga Zn Ga Zn Zn Zn Zn Ga Ga Zn Ga Ga Ga Ga Zn Ga Ga Ga Ga Ga Ga Ga Ga, ×8, 16.32, +11.5
Ga Zn Zn Zn Zn Zn Ga Ga Ga Ga Ga Ga Ga Ga Ga Ga Ga Ga Ga Ga Ga Ga Zn Zn Zn Zn Zn Zn Ga Ga Ga Ga Zn Ga Ga Ga Ga Ga Ga Ga Ga Ga Ga Ga, ×8, 16.29, +8.0
Zn Zn Zn Zn Zn Zn Ga Ga Ga Ga Ga Ga Ga Ga Ga Ga Ga Ga Ga Zn Ga Ga Ga Zn Zn Zn Zn Zn Ga Ga Ga Ga Ga Ga Ga Ga Ga Ga Ga Ga Ga Ga Ga Ga, ×8, 16.30, +8.7
Zn Ga Zn Zn Zn Zn Ga Ga Ga Ga Ga Ga Ga Ga Ga Ga Ga Ga Ga Ga Ga Ga Zn Zn Ga Zn Zn Zn Ga Ga Ga Ga Zn Ga Ga Ga Ga Ga Ga Zn Ga Ga Ga Ga, ×8, 16.30, +11.4
Zn Zn Zn Zn Zn Zn Ga Ga Ga Ga Ga Ga Ga Ga Ga Ga Ga Ga Ga Ga Ga Ga Zn Ga Zn Zn Zn Zn Ga Ga Ga Ga Ga Ga Ga Ga Ga Ga Ga Ga Ga Ga Zn Ga, ×8, 16.27, +7.1
Zn Zn Zn Zn Zn Ga Ga Ga Ga Ga Ga Ga Ga Ga Ga Ga Ga Ga Ga Ga Ga Ga Zn Zn Zn Zn Zn Zn Ga Ga Ga Ga Ga Ga Ga Ga Zn Ga Ga Ga Ga Ga Ga Ga, ×8, 16.30, +8.9
Ga Zn Zn Zn Zn Zn Ga Ga Ga Ga Ga Ga Ga Ga Ga Ga Ga Ga Ga Zn Ga Ga Zn Zn Zn Zn Zn Zn Ga Ga Ga Ga Ga Ga Ga Ga Ga Ga Ga Ga Ga Ga Ga Ga, ×8, 16.28, +8.2
Zn Zn Zn Zn Zn Zn Ga Ga Ga Ga Ga Ga Ga Ga Ga Ga Ga Ga Ga Ga Ga Ga Ga Zn Zn Zn Zn Zn Ga Ga Zn Ga Ga Ga Ga Ga Ga Ga Ga Ga Ga Ga Ga Ga, ×8, 16.30, +8.3
Zn Zn Zn Ga Zn Zn Ga Ga Ga Ga Ga Ga Ga Ga Ga Zn Ga Ga Ga Ga Zn Ga Zn Ga Zn Zn Zn Zn Ga Ga Ga Ga Ga Ga Ga Ga Ga Ga Ga Ga Ga Ga Ga Ga, ×8, 16.31, +12.6
Zn Zn Ga Zn Zn Zn Ga Ga Ga Ga Ga Zn Ga Ga Ga Ga Ga Ga Ga Ga Ga Ga Zn Zn Zn Zn Zn Zn Ga Ga Ga Ga Ga Ga Ga Ga Ga Ga Ga Ga Ga Ga Ga Ga, ×8, 16.30, +7.9
Ga Zn Ga Zn Zn Zn Ga Ga Ga Ga Ga Ga Ga Ga Ga Ga Ga Ga Ga Ga Zn Zn Zn Zn Zn Zn Zn Zn Ga Ga Ga Ga Ga Ga Ga Ga Ga Ga Ga Ga Ga Ga Ga Ga, ×8, 16.32, +11.6
Zn Zn Zn Zn Zn Zn Ga Ga Ga Ga Ga Ga Ga Zn Ga Ga Ga Ga Ga Ga Ga Ga Zn Ga Zn Zn Zn Zn Ga Ga Ga Ga Ga Ga Ga Ga Ga Ga Ga Ga Ga Ga Ga Ga, ×8, 16.27, +7.4
Zn Zn Zn Zn Zn Zn Ga Ga Ga Ga Ga Ga Ga Ga Ga Ga Ga Ga Ga Ga Ga Ga Zn Zn Zn Zn Zn Ga Ga Ga Ga Ga Ga Ga Ga Zn Ga Ga Ga Ga Ga Ga Ga Ga, ×8, 16.30, +8.1
Ga Zn Zn Zn Zn Zn Ga Ga Ga Ga Ga Ga Ga Ga Ga Ga Ga Ga Ga Ga Ga Ga Zn Zn Zn Zn Zn Zn Ga Ga Ga Ga Ga Ga Ga Ga Ga Ga Ga Ga Zn Ga Ga Ga, ×8, 16.28, +8.1
Zn Ga Zn Zn Zn Zn Ga Ga Ga Zn Ga Ga Ga Ga Ga Ga Ga Ga Ga Ga Ga Ga Zn Zn Zn Zn Zn Ga Ga Ga Zn Ga Ga Ga Ga Ga Ga Ga Ga Ga Ga Ga Ga Ga, ×8, 16.32, +12.3
Zn Ga Ga Zn Zn Zn Ga Ga Ga Ga Ga Ga Ga Ga Ga Zn Ga Ga Ga Ga Ga Ga Zn Zn Zn Zn Zn Zn Ga Ga Ga Ga Ga Ga Ga Ga Ga Ga Ga Ga Ga Ga Zn Ga, ×8, 16.31, +12.0
Zn Zn Zn Zn Zn Zn Ga Ga Ga Ga Ga Ga Ga Ga Ga Ga Zn Ga Ga Ga Ga Ga Zn Ga Zn Zn Zn Zn Ga Ga Ga Ga Ga Ga Ga Ga Ga Ga Ga Ga Ga Ga Ga Ga, ×8, 16.27, +7.1
Zn Zn Zn Zn Zn Zn Ga Ga Ga Ga Ga Ga Ga Ga Ga Ga Ga Ga Ga Ga Ga Ga Zn Zn Zn Zn Ga Zn Ga Ga Ga Ga Ga Ga Ga Ga Ga Ga Ga Ga Ga Ga Ga Zn, ×8, 16.29, +7.4
Zn Zn Zn Ga Zn Zn Zn Ga Ga Ga Ga Ga Ga Ga Ga Ga Ga Ga Ga Ga Ga Ga Zn Zn Zn Zn Zn Zn Ga Ga Ga Ga Ga Ga Ga Ga Ga Ga Ga Ga Ga Ga Ga Ga, ×8, 16.28, +8.7
Zn Zn Zn Zn Zn Zn Ga Ga Ga Ga Ga Ga Ga Ga Ga Ga Zn Ga Ga Ga Ga Ga Zn Zn Ga Zn Zn Zn Ga Ga Ga Ga Ga Ga Ga Ga Ga Ga Ga Ga Ga Ga Ga Ga, ×8, 16.28, +8.2
Zn Zn Zn Zn Zn Zn Ga Ga Ga Ga Ga Ga Ga Ga Ga Ga Ga Ga Ga Ga Ga Ga Zn Zn Ga Zn Zn Zn Ga Ga Ga Ga Ga Ga Ga Ga Ga Ga Ga Ga Ga Zn Ga Ga, ×8, 16.28, +7.3
Zn Ga Zn Zn Ga Zn Zn Ga Ga Ga Ga Ga Ga Ga Ga Ga Zn Ga Ga Ga Ga Ga Zn Zn Zn Zn Zn Zn Ga Ga Ga Ga Ga Ga Ga Ga Ga Ga Ga Ga Ga Ga Ga Ga, ×8, 16.31, +12.3
Ga Zn Zn Zn Zn Zn Ga Ga Ga Ga Ga Ga Ga Ga Zn Ga Ga Ga Ga Ga Ga Ga Zn Zn Zn Ga Zn Zn Ga Ga Ga Ga Ga Ga Ga Ga Ga Zn Ga Ga Ga Ga Ga Ga, ×8, 16.30, +11.0
Zn Ga Zn Zn Zn Zn Ga Ga Ga Ga Ga Ga Ga Ga Ga Ga Ga Ga Ga Ga Zn Ga Zn Zn Zn Ga Zn Zn Ga Ga Ga Ga Ga Ga Ga Ga Ga Ga Ga Ga Ga Ga Ga Zn, ×8, 16.30, +12.1
Zn Zn Zn Zn Ga Zn Ga Ga Ga Zn Ga Ga Ga Ga Ga Ga Ga Ga Ga Ga Ga Ga Zn Zn Zn Zn Zn Zn Ga Ga Ga Ga Ga Ga Ga Ga Ga Ga Ga Ga Ga Ga Ga Ga, ×8, 16.29, +8.5
Ga Zn Zn Zn Zn Zn Ga Ga Ga Ga Ga Zn Ga Ga Ga Ga Ga Ga Ga Ga Ga Ga Zn Zn Zn Ga Zn Zn Ga Ga Ga Ga Ga Ga Ga Ga Ga Zn Ga Ga Ga Ga Ga Ga, ×8, 16.31, +12.7
Zn Zn Zn Zn Zn Zn Ga Ga Ga Ga Ga Ga Ga Ga Ga Ga Ga Ga Ga Ga Ga Ga Zn Ga Zn Ga Zn Zn Ga Ga Ga Ga Ga Ga Ga Ga Ga Ga Ga Zn Ga Ga Zn Ga, ×8, 16.29, +10.6
Zn Zn Zn Zn Zn Zn Ga Zn Ga Ga Ga Ga Ga Ga Ga Ga Ga Ga Ga Ga Ga Ga Zn Zn Zn Zn Ga Zn Ga Ga Ga Ga Ga Ga Ga Ga Ga Ga Ga Ga Ga Ga Ga Ga, ×8, 16.30, +7.8
Zn Zn Zn Zn Zn Zn Ga Ga Ga Ga Ga Ga Ga Ga Ga Ga Ga Ga Ga Ga Ga Ga Zn Zn Ga Zn Zn Ga Ga Ga Ga Ga Zn Ga Ga Zn Ga Ga Ga Ga Ga Ga Ga Ga, P2, ×4, 16.32, +12.5
Zn Zn Zn Ga Zn Zn Ga Ga Ga Ga Ga Ga Ga Ga Ga Ga Ga Ga Ga Ga Zn Ga Zn Zn Zn Zn Zn Zn Ga Ga Ga Ga Ga Ga Ga Ga Ga Ga Ga Ga Ga Ga Ga Ga, ×8, 16.28, +8.7
Zn Zn Zn Zn Zn Zn Ga Ga Ga Ga Ga Ga Ga Ga Ga Ga Ga Ga Ga Zn Ga Ga Zn Ga Zn Ga Zn Zn Ga Ga Zn Ga Ga Ga Ga Ga Ga Ga Ga Ga Ga Ga Ga Ga, ×8, 16.30, +11.7
Zn Zn Zn Zn Zn Zn Ga Ga Ga Zn Ga Ga Ga Ga Ga Ga Ga Ga Ga Ga Ga Ga Zn Ga Zn Zn Ga Zn Ga Ga Ga Ga Ga Ga Ga Ga Zn Ga Ga Ga Ga Ga Ga Ga, ×8, 16.30, +10.8
Ga Zn Ga Zn Zn Zn Ga Ga Ga Ga Zn Ga Ga Ga Ga Ga Ga Ga Ga Ga Ga Ga Zn Zn Zn Zn Zn Zn Ga Ga Ga Zn Ga Ga Ga Ga Ga Ga Ga Ga Ga Ga Ga Ga, ×8, 16.33, +11.7
Zn Zn Zn Zn Zn Zn Ga Ga Ga Ga Ga Ga Ga Ga Ga Ga Ga Ga Ga Ga Ga Ga Zn Ga Zn Ga Zn Zn Zn Ga Ga Ga Zn Ga Ga Ga Ga Ga Ga Ga Ga Ga Ga Ga, ×8, 16.30, +11.5
Zn Zn Zn Zn Zn Zn Ga Ga Ga Ga Ga Ga Ga Ga Ga Ga Ga Ga Zn Ga Ga Ga Zn Ga Zn Zn Zn Zn Ga Ga Ga Ga Ga Ga Ga Ga Ga Ga Ga Ga Ga Ga Ga Ga, ×8, 16.27, +7.4
Zn Zn Zn Zn Zn Ga Ga Ga Ga Ga Ga Zn Ga Ga Ga Ga Ga Ga Ga Ga Ga Ga Zn Zn Zn Zn Zn Zn Ga Ga Ga Ga Ga Ga Ga Ga Ga Ga Ga Ga Ga Ga Ga Ga, ×8, 16.30, +9.0
Zn Zn Zn Ga Zn Zn Ga Ga Ga Ga Ga Ga Ga Ga Ga Ga Ga Ga Ga Ga Ga Ga Zn Zn Zn Zn Zn Ga Zn Zn Ga Ga Ga Ga Ga Ga Ga Ga Ga Ga Ga Ga Ga Ga, ×8, 16.33, +12.5
Zn Zn Zn Zn Zn Ga Ga Ga Ga Ga Ga Ga Ga Zn Ga Ga Ga Ga Ga Ga Ga Ga Zn Zn Zn Zn Zn Zn Ga Ga Ga Ga Ga Ga Ga Ga Ga Ga Ga Ga Ga Ga Ga Ga, ×8, 16.29, +8.2
Zn Ga Zn Zn Zn Zn Ga Ga Ga Ga Ga Ga Ga Ga Ga Ga Ga Ga Ga Ga Ga Ga Zn Zn Ga Zn Zn Zn Ga Ga Ga Ga Ga Ga Ga Zn Ga Ga Ga Ga Ga Ga Ga Zn, ×8, 16.30, +11.6
Ga Ga Zn Zn Zn Zn Ga Ga Ga Zn Ga Ga Ga Ga Ga Ga Ga Ga Ga Ga Ga Ga Zn Zn Zn Zn Zn Zn Ga Ga Ga Ga Ga Ga Zn Ga Ga Ga Ga Ga Ga Ga Ga Ga, ×8, 16.30, +12.2
Zn Ga Zn Ga Zn Zn Ga Ga Ga Ga Ga Ga Ga Ga Ga Zn Ga Ga Ga Ga Zn Ga Zn Zn Zn Zn Zn Zn Ga Ga Ga Ga Ga Ga Ga Ga Ga Ga Ga Ga Ga Ga Ga Ga, ×8, 16.29, +11.1
Zn Ga Zn Zn Zn Zn Ga Ga Ga Ga Ga Ga Ga Ga Ga Ga Ga Ga Ga Ga Zn Ga Zn Zn Ga Zn Zn Zn Ga Ga Ga Ga Ga Ga Zn Ga Ga Ga Ga Ga Ga Ga Ga Ga, ×8, 16.30, +11.3
Zn Ga Zn Zn Zn Zn Ga Ga Zn Ga Ga Ga Ga Ga Ga Ga Zn Ga Ga Ga Ga Ga Zn Ga Zn Zn Zn Zn Ga Ga Ga Ga Ga Ga Ga Ga Ga Ga Ga Ga Ga Ga Ga Ga, ×8, 16.29, +10.0
Zn Zn Zn Zn Zn Zn Ga Ga Ga Ga Ga Ga Ga Ga Ga Ga Ga Ga Ga Ga Ga Ga Zn Zn Zn Zn Ga Zn Ga Ga Ga Ga Ga Ga Ga Ga Ga Zn Ga Ga Ga Ga Ga Ga, ×8, 16.30, +7.6
Zn Zn Zn Zn Zn Zn Ga Ga Ga Zn Ga Ga Ga Ga Ga Ga Ga Ga Ga Ga Ga Ga Zn Zn Zn Zn Zn Ga Ga Ga Ga Ga Ga Ga Ga Ga Ga Ga Ga Ga Ga Ga Ga Ga, ×8, 16.30, +9.0
Zn Zn Zn Ga Zn Zn Ga Ga Ga Ga Ga Ga Ga Ga Ga Ga Ga Ga Ga Ga Ga Ga Zn Zn Zn Ga Zn Zn Ga Ga Ga Ga Zn Ga Zn Ga Ga Ga Ga Ga Ga Ga Ga Ga, ×8, 16.31, +12.5
Zn Zn Zn Zn Zn Zn Ga Ga Ga Ga Ga Ga Ga Ga Ga Ga Ga Ga Ga Ga Ga Ga Zn Zn Zn Zn Ga Zn Ga Zn Ga Ga Ga Ga Ga Ga Ga Ga Ga Ga Ga Ga Ga Ga, ×8, 16.30, +7.7
Zn Zn Zn Zn Zn Ga Ga Ga Ga Ga Ga Ga Ga Ga Ga Ga Ga Ga Ga Ga Ga Ga Zn Zn Zn Zn Zn Zn Ga Ga Ga Ga Ga Ga Ga Zn Ga Ga Ga Ga Ga Ga Ga Ga, ×8, 16.30, +8.8
Ga Zn Zn Zn Zn Zn Ga Ga Ga Ga Ga Ga Ga Zn Ga Ga Ga Ga Ga Ga Ga Ga Zn Zn Zn Zn Zn Zn Ga Ga Ga Ga Ga Ga Ga Ga Ga Ga Ga Ga Ga Ga Ga Ga, ×8, 16.29, +7.6
Zn Zn Zn Zn Zn Zn Ga Ga Ga Ga Ga Ga Ga Ga Ga Ga Ga Ga Ga Ga Ga Ga Zn Ga Zn Zn Zn Zn Ga Ga Ga Ga Ga Ga Ga Ga Ga Ga Ga Ga Zn Ga Ga Ga, ×8, 16.27, +6.3
Ga Zn Ga Zn Zn Zn Ga Ga Ga Ga Ga Ga Ga Ga Ga Ga Ga Ga Ga Ga Ga Ga Zn Zn Zn Zn Zn Zn Ga Ga Ga Zn Ga Ga Ga Ga Ga Ga Ga Ga Ga Ga Ga Zn, ×8, 16.33, +12.5
Zn Zn Zn Zn Zn Ga Ga Ga Ga Ga Ga Ga Ga Ga Ga Ga Ga Ga Zn Ga Ga Ga Zn Ga Zn Zn Zn Zn Ga Ga Ga Ga Ga Ga Ga Zn Ga Ga Ga Ga Ga Ga Ga Ga, ×8, 16.33, +12.2
Zn Zn Zn Zn Ga Zn Ga Zn Ga Ga Ga Ga Ga Ga Ga Ga Ga Ga Ga Ga Ga Ga Zn Zn Zn Zn Zn Zn Ga Ga Ga Ga Ga Ga Ga Ga Ga Ga Ga Ga Ga Ga Ga Ga, ×8, 16.30, +8.9
Zn Zn Zn Zn Zn Zn Ga Ga Ga Ga Ga Ga Ga Ga Ga Ga Ga Ga Ga Ga Ga Ga Zn Zn Zn Zn Ga Zn Ga Ga Ga Ga Ga Zn Ga Ga Ga Ga Ga Ga Ga Ga Ga Ga, ×8, 16.30, +7.6
Zn Zn Zn Zn Zn Zn Ga Ga Ga Ga Ga Ga Ga Ga Ga Ga Ga Ga Ga Ga Ga Ga Zn Zn Zn Zn Zn Ga Zn Ga Ga Ga Ga Ga Ga Ga Ga Ga Ga Ga Ga Ga Ga Ga, ×8, 16.30, +8.7
Ga Zn Zn Zn Zn Zn Ga Ga Ga Ga Ga Ga Ga Ga Ga Ga Ga Ga Ga Ga Ga Ga Zn Zn Zn Zn Zn Zn Ga Ga Ga Ga Ga Ga Ga Ga Ga Ga Ga Ga Ga Zn Ga Ga, ×8, 16.28, +7.8
Zn Ga Ga Zn Zn Zn Ga Ga Ga Ga Ga Ga Ga Zn Ga Ga Ga Ga Ga Ga Ga Ga Zn Zn Zn Zn Zn Zn Ga Ga Ga Zn Ga Ga Ga Ga Ga Ga Ga Ga Ga Ga Ga Ga, ×8, 16.32, +11.8
Ga Zn Zn Zn Zn Zn Ga Ga Ga Ga Ga Ga Ga Ga Ga Ga Ga Zn Ga Ga Ga Ga Zn Zn Zn Ga Zn Zn Ga Ga Ga Ga Ga Ga Ga Ga Ga Zn Ga Ga Ga Ga Ga Ga, ×8, 16.31, +11.2
Zn Zn Zn Zn Zn Zn Ga Ga Ga Ga Ga Ga Ga Ga Ga Ga Ga Ga Ga Ga Ga Ga Zn Ga Zn Zn Zn Zn Zn Ga Ga Ga Ga Ga Ga Ga Ga Ga Ga Ga Ga Ga Ga Ga, ×8, 16.28, +7.2
Zn Zn Zn Zn Zn Zn Ga Ga Ga Ga Ga Ga Ga Ga Ga Ga Ga Ga Zn Ga Ga Ga Zn Zn Zn Ga Zn Zn Ga Ga Ga Ga Ga Ga Ga Ga Ga Ga Ga Ga Ga Ga Ga Ga, ×8, 16.28, +8.4
Zn Zn Zn Zn Ga Zn Ga Ga Ga Ga Ga Ga Ga Ga Ga Ga Ga Ga Ga Ga Ga Ga Zn Zn Zn Zn Zn Zn Ga Ga Zn Ga Ga Ga Ga Ga Ga Ga Ga Ga Ga Ga Ga Ga, ×8, 16.30, +8.9
Zn Ga Zn Zn Zn Ga Ga Ga Ga Ga Ga Ga Ga Zn Zn Ga Ga Ga Ga Ga Ga Ga Zn Zn Zn Zn Zn Zn Ga Ga Ga Ga Ga Ga Ga Ga Ga Ga Ga Ga Ga Ga Ga Ga, ×8, 16.32, +11.7
Zn Zn Ga Zn Zn Zn Ga Ga Ga Ga Ga Ga Ga Ga Ga Ga Ga Ga Ga Ga Ga Ga Zn Zn Zn Zn Zn Zn Ga Ga Ga Ga Zn Ga Ga Ga Ga Ga Ga Ga Ga Ga Ga Ga, ×8, 16.30, +7.7
Zn Zn Zn Ga Zn Zn Ga Ga Ga Ga Ga Ga Ga Ga Ga Ga Ga Ga Ga Ga Ga Ga Zn Zn Zn Zn Zn Zn Ga Ga Ga Ga Ga Ga Zn Ga Ga Ga Ga Ga Ga Ga Ga Ga, ×8, 16.27, +7.3
Zn Zn Zn Zn Ga Zn Ga Ga Ga Ga Ga Ga Ga Ga Ga Ga Ga Ga Ga Ga Ga Ga Zn Zn Zn Zn Zn Zn Zn Ga Ga Ga Ga Ga Ga Ga Ga Ga Ga Ga Ga Ga Ga Ga, ×8, 16.30, +8.8
Zn Zn Zn Zn Zn Zn Ga Ga Ga Ga Ga Ga Ga Ga Ga Ga Ga Ga Ga Ga Ga Ga Zn Zn Zn Zn Zn Zn Ga Ga Ga Ga Ga Ga Ga Ga Ga Ga Ga Ga Ga Ga Ga Ga, P422, ×1, 16.25, +2.6
Zn Zn Ga Zn Zn Zn Ga Ga Ga Ga Ga Ga Ga Ga Ga Ga Ga Ga Ga Ga Ga Zn Zn Ga Zn Zn Zn Zn Ga Ga Ga Ga Ga Ga Ga Ga Ga Zn Ga Ga Ga Ga Ga Ga, ×8, 16.33, +12.3
Zn Zn Zn Zn Zn Zn Ga Ga Ga Ga Ga Ga Ga Ga Ga Ga Ga Ga Zn Ga Ga Ga Zn Ga Zn Ga Zn Zn Ga Ga Ga Ga Ga Ga Ga Ga Ga Zn Ga Ga Ga Ga Ga Ga, ×8, 16.30, +11.7
Ga Zn Zn Zn Zn Zn Ga Ga Ga Ga Ga Ga Zn Ga Zn Ga Ga Ga Ga Ga Ga Ga Zn Zn Zn Zn Ga Zn Ga Ga Ga Ga Ga Ga Ga Ga Ga Ga Ga Ga Ga Ga Ga Ga, ×8, 16.32, +11.6
Zn Zn Zn Zn Zn Zn Ga Ga Ga Ga Ga Ga Ga Ga Ga Ga Ga Ga Ga Ga Ga Ga Ga Zn Zn Zn Zn Zn Ga Ga Ga Ga Ga Ga Ga Ga Ga Ga Ga Ga Ga Zn Ga Ga, ×8, 16.29, +7.8
Zn Zn Zn Zn Zn Zn Ga Ga Ga Ga Ga Ga Ga Ga Ga Ga Ga Ga Ga Ga Ga Ga Zn Zn Zn Ga Zn Zn Ga Ga Ga Ga Ga Zn Ga Ga Ga Ga Ga Ga Ga Ga Ga Ga, ×8, 16.28, +8.0
Zn Zn Zn Zn Zn Zn Ga Ga Ga Ga Ga Ga Ga Ga Ga Ga Ga Ga Ga Ga Ga Ga Zn Zn Zn Ga Zn Zn Ga Ga Ga Ga Ga Ga Ga Ga Zn Ga Ga Ga Ga Ga Ga Ga, ×8, 16.28, +8.5

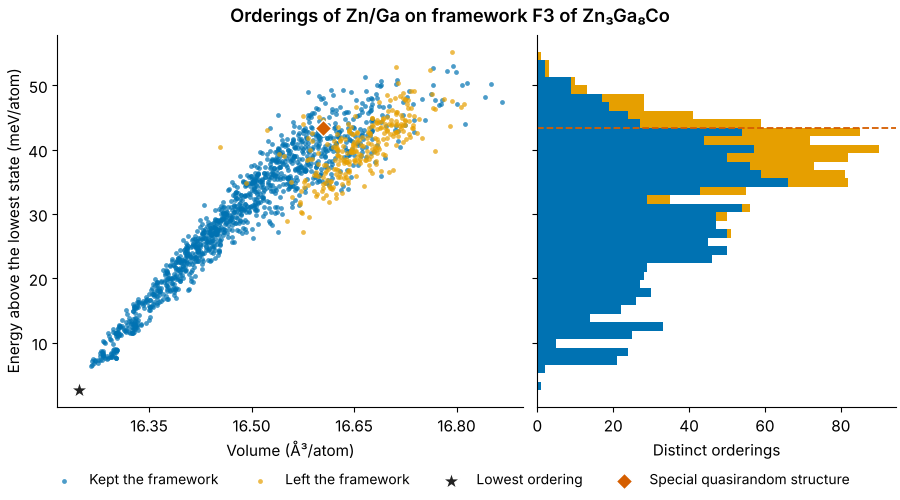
A sample of 1,473 orderings of Zn/Ga in the 48-atom cell of framework F3, weighted towards low energies, lies from +2.6 to +55.3 meV/atom once relaxed. The special quasirandom structure lies at +43.4. In 280 the atoms left the framework.
